# The orderings of Mg5V4SeS12 on framework F3

The nominal charges in Mg5V4SeS12 are Mg +2, V +4, Se -2 and S -2. This lists ways in which its elements can be arranged on one framework, each relaxed, atoms and cell together. These energies come from a learned interatomic potential, not from DFT, and are for static structures at zero pressure.

Framework F3 was taken from state S3. In its cell of 44 atoms, S and Se share sites, which gives 325 arrangements. With the shared sites taken as alike it has space group P1, and 1 symmetry operations map the cell on itself. Symmetry leaves 325 distinct ones, and all were relaxed.

The mean cell, in Å and degrees: a 6.642, b 6.641, c 21.499, α 83.1, β 82.0, γ 60.2
Its other atoms, in fractional coordinates:
Mg 0.197 0.677 0.753
Mg 0.530 0.086 0.687
Mg 0.922 0.330 0.649
Mg 0.492 0.013 0.856
Mg 0.883 0.266 0.822
Mg 0.849 0.721 0.319
Mg 0.185 0.080 0.225
Mg 0.474 0.470 0.158
Mg 0.866 0.774 0.168
Mg 0.506 0.386 0.308
V 0.475 0.028 0.018
V 0.053 0.435 0.014
V 0.560 0.456 0.011
V 0.586 0.910 0.494
V 0.030 0.921 0.494
V 0.629 0.314 0.491
V 0.072 0.327 0.487
V 0.037 0.038 0.018
The shared sites:
1 0.220 0.019 0.562
2 0.722 0.022 0.570
3 0.722 0.525 0.554
4 0.380 0.833 0.951
5 0.880 0.840 0.965
6 0.899 0.333 0.940
7 0.230 0.518 0.544
8 0.901 0.891 0.866
9 0.237 0.290 0.781
10 0.873 0.062 0.727
11 0.210 0.461 0.642
12 0.386 0.334 0.942
13 0.564 0.693 0.703
14 0.676 0.130 0.086
15 0.166 0.147 0.096
16 0.178 0.647 0.076
17 0.937 0.711 0.429
18 0.430 0.716 0.444
19 0.437 0.224 0.420
20 0.826 0.059 0.249
21 0.462 0.745 0.346
22 0.538 0.656 0.804
23 0.543 0.716 0.217
24 0.682 0.642 0.072
25 0.935 0.211 0.412
26 0.179 0.437 0.247

Each line gives the elements on the shared sites in that order, the space group before relaxing if it isn't P1, the number of arrangements that symmetry makes the same as this one, the relaxed volume in Å³/atom, and the energy in meV per atom above the lowest state of Mg5V4SeS12 that the search found. These are the 100 lowest of the 325, in no order.

S S S S S S S S S S S S S S S S S S S S Se S S S Se S, ×1, 18.42, +4.8
S S S S S S S S Se S S S S S S S S S S S S Se S S S S, ×1, 18.50, +5.4
S S S S S S S S S S S S S S S S Se S S S S Se S S S S, ×1, 18.38, +3.6
S S S S S S S S S S S S S S S S S S S Se S S S S S Se, ×1, 18.38, +5.7
S S S S Se S S S S S S S S S S S S S S S Se S S S S S, ×1, 18.55, +3.7
S S S S S S S S S S S S S S S S S Se S S Se S S S S S, ×1, 18.56, +7.0
Se S S S S S S S S S S S S S S S S S S S S Se S S S S, ×1, 18.31, +3.2
S S S S S S S S S S Se S S S S S S S S S S S S S S Se, ×1, 18.37, +3.8
S S S S S S Se S S S S S S S S S S S S Se S S S S S S, ×1, 18.38, +5.5
S S S S Se S S Se S S S S S S S S S S S S S S S S S S, ×1, 18.53, +5.5
S S S S S S S Se S S S S S S S S S S S S S S S S Se S, ×1, 18.41, +6.5
S S S S S S Se S S S Se S S S S S S S S S S S S S S S, ×1, 18.51, +6.3
S S S S S S S S S S S S S S S S S S S S Se Se S S S S, ×1, 18.49, +1.1
Se S S S Se S S S S S S S S S S S S S S S S S S S S S, ×1, 18.35, +5.8
S S S S S S S S S Se S S S S S S S S S S S S S S S Se, ×1, 18.41, +6.3
S S S S S S S S S S S S S S S S S S Se S S Se S S S S, ×1, 18.48, +5.1
S S S S S S S S S S S S S S S Se S S S S S Se S S S S, ×1, 18.46, +6.7
S S S S S S Se S S S S S Se S S S S S S S S S S S S S, ×1, 18.50, +4.4
S S S S Se S S S S S S S S S S S Se S S S S S S S S S, ×1, 18.40, +6.5
S S S S S S S S S S S S Se S S S S S S S S S S S S Se, ×1, 18.37, +1.8
S S S S S S S Se S S S S S S S S S S S S S Se S S S S, ×1, 18.47, +2.9
S S S S S S S S S S Se S S S S S S S S S S Se S S S S, ×1, 18.50, +3.6
Se S S S S S S S S S S S S S S S S S S S S S S S S Se, ×1, 18.33, +5.1
S S S S S S S S S S S S S S S S S S S Se S Se S S S S, ×1, 18.36, +2.5
S S S S S S S S Se S S S S S S S S S S S S S S S S Se, ×1, 18.40, +6.3
S S S S S S S S S S S S S S S S Se S S S S S S S S Se, ×1, 18.37, +5.9
S S S S S S S S S S S S Se S S S S S S S S S S S Se S, ×1, 18.39, +4.6
S S S S S S S S S S S Se S S S S S S S S S Se S S S S, ×1, 18.43, +5.9
S S S S S S S S S S S S S S S S S S S S S Se Se S S S, ×1, 18.48, +6.5
Se S S S S S Se S S S S S S S S S S S S S S S S S S S, ×1, 18.33, +6.6
S S S S Se S S S S S S S Se S S S S S S S S S S S S S, ×1, 18.53, +3.5
S S S S S S Se S S S S S S S S S Se S S S S S S S S S, ×1, 18.39, +6.6
S S S S S S S S S S Se S S S S S S S S S S S S S Se S, ×1, 18.41, +6.6
S S S S S S Se Se S S S S S S S S S S S S S S S S S S, ×1, 18.50, +6.1
S S S S Se S S S S S S S S S S S S S S Se S S S S S S, ×1, 18.40, +5.1
S S S S S S S S S S S S S S S S S S S Se S S S S Se S, ×1, 18.30, +6.8
S S S S S S S S S S S S S S S S S S S S Se S S S S Se, ×1, 18.51, +4.0
S S S S S S S S S Se S S S S S S S S S S S Se S S S S, ×1, 18.51, +5.7
S S S S Se S S S S S Se S S S S S S S S S S S S S S S, ×1, 18.55, +5.5
S S S Se S S S S S S S S S S S S S S S S S Se S S S S, ×1, 18.43, +6.4
S S S S S S S S S S S S S S Se S S S S S S Se S S S S, ×1, 18.41, +5.2
S S S S S Se S S S S S S S S S S S S S S S Se S S S S, ×1, 18.45, +6.5
S S S S S S S S S S S S Se S S S S S S S S Se S S S S, ×1, 18.46, +1.3
S S S S S S S Se S S S S S S S S S S S S S S S S S Se, ×1, 18.46, +4.8
S S S S S S Se S S S S S S S S S S S S S Se S S S S S, ×1, 18.53, +4.1
S S S S S S S S S S S S Se S S S S S S S Se S S S S S, ×1, 18.53, +1.0
S S S Se S S S S S S S S S S S S S S S S Se S S S S S, ×1, 18.45, +6.8
S S S S S S S S S S S S S S Se S S S S S Se S S S S S, ×1, 18.46, +6.6
S S S S S S S S S S S S Se S S S S S Se S S S S S S S, ×1, 18.46, +4.8
S S S S S S S S S S S S Se S S Se S S S S S S S S S S, ×1, 18.39, +5.6
S S S S S S Se S S S S S S S S S S S S S S Se S S S S, ×1, 18.51, +4.3
Se S S S S S S S S S S S S S S S S S S Se S S S S S S, ×1, 18.32, +5.3
S S S S S S S S S S Se S S S S S Se S S S S S S S S S, ×1, 18.38, +5.3
S S S S S S S Se S S S S S S Se S S S S S S S S S S S, ×1, 18.42, +6.8
S S S S S S S S S Se S S S S S S S S S S Se S S S S S, ×1, 18.54, +5.3
S S S S S S S S S S S S S S S S S S S S S Se S S S Se, ×1, 18.36, +2.3
S S S S S S S Se S S S S Se S S S S S S S S S S S S S, ×1, 18.46, +3.2
Se S S S S S S S S S Se S S S S S S S S S S S S S S S, ×1, 18.32, +4.5
S S S S S S S S Se S S S S S S S S S S Se S S S S S S, ×1, 18.39, +6.6
S S S S S S S S S S S S S S S S Se S S Se S S S S S S, ×1, 18.39, +6.3
S S S S Se S Se S S S S S S S S S S S S S S S S S S S, ×1, 18.57, +6.7
S S S S S S S S Se S S S Se S S S S S S S S S S S S S, ×1, 18.49, +5.8
S S S S S S S S S S S S Se S S S Se S S S S S S S S S, ×1, 18.38, +3.4
S S S S S S S S S S S Se S S S S S S S S Se S S S S S, ×1, 18.44, +5.8
S S S S S S S S S S S S S S S S S S S S Se S Se S S S, ×1, 18.50, +6.5
S S S S S S S Se S S S S S S S S S S S Se S S S S S S, ×1, 18.36, +4.3
Se S S S S S S S S S S S Se S S S S S S S S S S S S S, ×1, 18.32, +2.7
S S S S S S S Se S S Se S S S S S S S S S S S S S S S, ×1, 18.51, +5.3
S S S S S S S S S S Se S S S S S S S S S Se S S S S S, ×1, 18.50, +3.0
S S S S S S S S S S Se S S S S S S S Se S S S S S S S, ×1, 18.48, +6.7
S S S S Se S S S S S S S S S S S S S S S S S S S S Se, ×1, 18.40, +4.9
Se S S S S S S S S Se S S S S S S S S S S S S S S S S, ×1, 18.36, +6.7
S S S S S S S S S S S S S S S S S S S S S S S S Se Se, ×1, 18.39, +6.8
S S S S S S S S S S S S S S S S S S S Se Se S S S S S, ×1, 18.45, +4.3
S S S S S S Se S S S S S S S S S S S S S S S S S S Se, ×1, 18.38, +5.2
S S Se S S S S S S S S S Se S S S S S S S S S S S S S, ×1, 18.45, +6.4
S S S S S S S Se S S S S S S S S S S S S Se S S S S S, ×1, 18.49, +2.8
S S S S S S S S S Se S S Se S S S S S S S S S S S S S, ×1, 18.51, +5.2
S S S S S S S Se S S S S S S S S S S Se S S S S S S S, ×1, 18.47, +6.8
S S S Se S S S S S S S S Se S S S S S S S S S S S S S, ×1, 18.42, +6.9
S S S S S S S S S S S S Se S Se S S S S S S S S S S S, ×1, 18.40, +5.0
S S S S S S S S S S S S S S S S S S Se S Se S S S S S, ×1, 18.48, +5.5
S S S S S Se S S S S S S Se S S S S S S S S S S S S S, ×1, 18.43, +6.7
Se S S S S S S S Se S S S S S S S S S S S S S S S S S, ×1, 18.34, +7.0
S S S S S S S S S S Se S S S S S S S S Se S S S S S S, ×1, 18.36, +4.0
S S S S S S S S S S Se S S S Se S S S S S S S S S S S, ×1, 18.42, +7.0
S S S S S S S S S S Se S Se S S S S S S S S S S S S S, ×1, 18.47, +2.7
Se S S S S S S Se S S S S S S S S S S S S S S S S S S, ×1, 18.32, +5.0
S S S S S S S S S S S S Se S S S S S S Se S S S S S S, ×1, 18.36, +2.0
S S S S S S S Se S S S S S S S S Se S S S S S S S S S, ×1, 18.38, +5.4
S S S S S S S Se Se S S S S S S S S S S S S S S S S S, ×1, 18.48, +6.9
S S S S S S S S S S S S S S S S S S S S S Se S S Se S, ×1, 18.40, +4.8
S S S S S S S S Se S S S S S S S S S S S Se S S S S S, ×1, 18.52, +5.3
S S S S S S S S S S S Se Se S S S S S S S S S S S S S, ×1, 18.41, +5.8
S S S S S S S S S S S S S S S S Se S S S Se S S S S S, ×1, 18.46, +5.4
S S S S S S S S S S S S Se S S S S S S S S S Se S S S, ×1, 18.48, +6.4
S S S S S S S S S Se S S S S S S S S S Se S S S S S S, ×1, 18.38, +6.6
Se S S S S S S S S S S S S S S S S S S S Se S S S S S, ×1, 18.42, +4.9
S S S S Se S S S S S S S S S S S S S S S S Se S S S S, ×1, 18.54, +3.9
S S S S S S S S S Se Se S S S S S S S S S S S S S S S, ×1, 18.52, +6.9

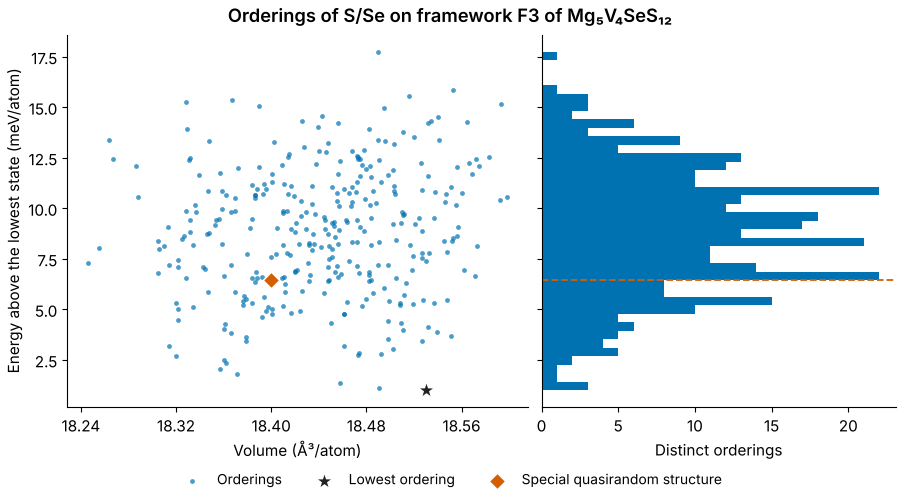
The 325 distinct orderings of S/Se in the 44-atom cell of framework F3 lie from +1.0 to +17.8 meV/atom once relaxed. The special quasirandom structure lies at +6.5. The mean over all arrangements is +8.8.
